# Thermoelectric transport: NaB4SbF16, polymorph S81

The bands are VASP's, in r²SCAN, with a Hubbard U where the polymorph has one.

The nominal charges in NaB4SbF16 are Na +1, B +3, Sb +3 and F -1.

## Thermoelectric transport in NaB4SbF16 (S81)

The values are those of state S81, which stands for the polymorph. The bands, and any rates of scattering, are those of the calculation of the carriers.

### From the bands alone

The Seebeck coefficient S is the mean entropy that a carrier takes with it, over its charge. It depends on how the time between collisions changes with energy, and not on its size, so with few carriers, all of one kind, the bands nearly settle it. Rigid bands are filled to each doping. Two simple models show how much it hangs on the scattering: one time for all carriers, and a rate in proportion to the density of states, as sound waves give. σ/τ is the conductivity for each second of that one time. A mean S is tr(σS)/tr σ, in which each direction counts by its conductivity, so off-diagonal terms can put it outside the three entries shown. The second model's rate can turn the sign of S, which is that model's doing and no prediction. Where heat excites about as many carriers as the doping gives, electrons and holes cancel in S, which then hangs on the gap and on the ratio of their times.

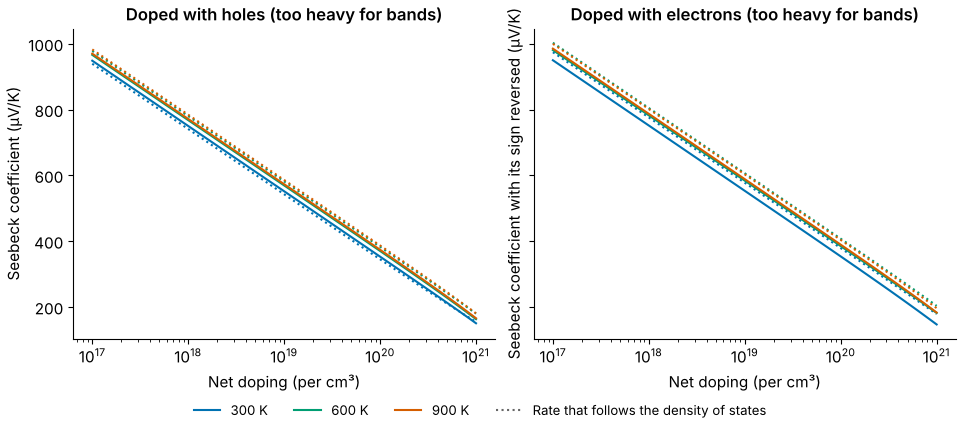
The Seebeck coefficient of NaB4SbF16 (S81) from its bands alone, for grains side by side. Solid lines give every carrier the same time between collisions, and dotted ones a rate of scattering in proportion to the density of states. Where the carriers are too heavy for bands, the values are only formal.

With holes, which are too heavy for band transport, so that these are formal values, BoltzTraP2's sums give the following, with S in μV/K:

| T (K) | Net doping per cm³ | Fermi level into the band (eV) | S xx | S yy | S zz | Mean S | Mean S in the second model | σ/τ (S/(m s)) |
| --- | --- | --- | --- | --- | --- | --- | --- | --- |
| 300 | 10¹⁷ | −0.251 | +957 | +938 | +954 | +948 | +939 | 6.43×10¹³ |
| 300 | 3×10¹⁷ | −0.222 | +863 | +844 | +860 | +854 | +845 | 1.93×10¹⁴ |
| 300 | 10¹⁸ | −0.191 | +759 | +740 | +756 | +750 | +741 | 6.43×10¹⁴ |
| 300 | 3×10¹⁸ | −0.163 | +664 | +645 | +661 | +655 | +646 | 1.93×10¹⁵ |
| 300 | 10¹⁹ | −0.132 | +561 | +542 | +558 | +552 | +542 | 6.42×10¹⁵ |
| 300 | 3×10¹⁹ | −0.103 | +466 | +447 | +463 | +457 | +448 | 1.92×10¹⁶ |
| 300 | 10²⁰ | −0.072 | +362 | +343 | +359 | +353 | +345 | 6.30×10¹⁶ |
| 300 | 3×10²⁰ | −0.042 | +266 | +247 | +263 | +257 | +252 | 1.82×10¹⁷ |
| 300 | 10²¹ | −0.007 | +159 | +138 | +157 | +150 | +155 | 5.26×10¹⁷ |
| 600 | 10¹⁷ | −0.538 | +971 | +958 | +970 | +966 | +978 | 3.33×10¹³ |
| 600 | 3×10¹⁷ | −0.481 | +876 | +864 | +876 | +872 | +884 | 9.98×10¹³ |
| 600 | 10¹⁸ | −0.419 | +772 | +760 | +772 | +768 | +780 | 3.33×10¹⁴ |
| 600 | 3×10¹⁸ | −0.362 | +677 | +665 | +677 | +673 | +685 | 9.98×10¹⁴ |
| 600 | 10¹⁹ | −0.300 | +574 | +561 | +574 | +569 | +582 | 3.32×10¹⁵ |
| 600 | 3×10¹⁹ | −0.243 | +479 | +466 | +479 | +474 | +487 | 9.94×10¹⁵ |
| 600 | 10²⁰ | −0.180 | +374 | +362 | +374 | +370 | +383 | 3.28×10¹⁶ |
| 600 | 3×10²⁰ | −0.121 | +278 | +265 | +278 | +274 | +287 | 9.56×10¹⁶ |
| 600 | 10²¹ | −0.053 | +167 | +154 | +167 | +163 | +180 | 2.87×10¹⁷ |
| 900 | 10¹⁷ | −0.827 | +972 | +964 | +972 | +970 | +983 | 2.26×10¹³ |
| 900 | 3×10¹⁷ | −0.742 | +878 | +870 | +878 | +875 | +888 | 6.77×10¹³ |
| 900 | 10¹⁸ | −0.648 | +774 | +766 | +774 | +771 | +784 | 2.26×10¹⁴ |
| 900 | 3×10¹⁸ | −0.563 | +679 | +671 | +679 | +677 | +690 | 6.77×10¹⁴ |
| 900 | 10¹⁹ | −0.470 | +576 | +567 | +576 | +573 | +586 | 2.26×10¹⁵ |
| 900 | 3×10¹⁹ | −0.384 | +481 | +473 | +481 | +478 | +491 | 6.75×10¹⁵ |
| 900 | 10²⁰ | −0.290 | +376 | +368 | +376 | +374 | +387 | 2.23×10¹⁶ |
| 900 | 3×10²⁰ | −0.203 | +279 | +271 | +280 | +277 | +290 | 6.51×10¹⁶ |
| 900 | 10²¹ | −0.101 | +168 | +160 | +168 | +166 | +180 | 1.97×10¹⁷ |

With four different tenths of the k-points left out of the fit, the mean S at 300 K and 10¹⁹ holes per cm³ is +551.4, +551.7, +551.4 and +551.6.

With electrons, which are too heavy for band transport, so that these are formal values, BoltzTraP2's sums give the following, with S in μV/K:

| T (K) | Net doping per cm³ | Fermi level into the band (eV) | S xx | S yy | S zz | Mean S | Mean S in the second model | σ/τ (S/(m s)) |
| --- | --- | --- | --- | --- | --- | --- | --- | --- |
| 300 | 10¹⁷ | −0.252 | −928 | −907 | −954 | −950 | −974 | 9.50×10¹³ |
| 300 | 3×10¹⁷ | −0.223 | −833 | −812 | −859 | −855 | −880 | 2.85×10¹⁴ |
| 300 | 10¹⁸ | −0.192 | −729 | −708 | −755 | −751 | −776 | 9.50×10¹⁴ |
| 300 | 3×10¹⁸ | −0.164 | −635 | −614 | −661 | −657 | −681 | 2.85×10¹⁵ |
| 300 | 10¹⁹ | −0.133 | −531 | −510 | −557 | −553 | −577 | 9.49×10¹⁵ |
| 300 | 3×10¹⁹ | −0.104 | −436 | −415 | −462 | −458 | −483 | 2.84×10¹⁶ |
| 300 | 10²⁰ | −0.072 | −332 | −310 | −358 | −354 | −379 | 9.38×10¹⁶ |
| 300 | 3×10²⁰ | −0.042 | −237 | −212 | −262 | −257 | −283 | 2.74×10¹⁷ |
| 300 | 10²¹ | −0.005 | −135 | −99 | −154 | −147 | −179 | 8.22×10¹⁷ |
| 600 | 10¹⁷ | −0.529 | −988 | −939 | −993 | −981 | −1003 | 6.88×10¹³ |
| 600 | 3×10¹⁷ | −0.472 | −893 | −844 | −898 | −886 | −908 | 2.06×10¹⁴ |
| 600 | 10¹⁸ | −0.410 | −790 | −741 | −794 | −782 | −805 | 6.88×10¹⁴ |
| 600 | 3×10¹⁸ | −0.353 | −695 | −646 | −700 | −688 | −710 | 2.06×10¹⁵ |
| 600 | 10¹⁹ | −0.290 | −592 | −542 | −596 | −584 | −606 | 6.88×10¹⁵ |
| 600 | 3×10¹⁹ | −0.233 | −497 | −447 | −501 | −489 | −511 | 2.06×10¹⁶ |
| 600 | 10²⁰ | −0.170 | −393 | −343 | −397 | −385 | −407 | 6.82×10¹⁶ |
| 600 | 3×10²⁰ | −0.111 | −299 | −247 | −302 | −289 | −311 | 2.01×10¹⁷ |
| 600 | 10²¹ | −0.040 | −196 | −138 | −196 | −182 | −203 | 6.31×10¹⁷ |
| 900 | 10¹⁷ | −0.812 | −1001 | −958 | −998 | −985 | −1000 | 5.55×10¹³ |
| 900 | 3×10¹⁷ | −0.727 | −909 | −864 | −905 | −891 | −905 | 1.67×10¹⁴ |
| 900 | 10¹⁸ | −0.633 | −805 | −761 | −801 | −787 | −801 | 5.55×10¹⁴ |
| 900 | 3×10¹⁸ | −0.548 | −711 | −666 | −706 | −692 | −707 | 1.67×10¹⁵ |
| 900 | 10¹⁹ | −0.454 | −607 | −562 | −602 | −588 | −603 | 5.55×10¹⁵ |
| 900 | 3×10¹⁹ | −0.369 | −512 | −467 | −508 | −494 | −508 | 1.66×10¹⁶ |
| 900 | 10²⁰ | −0.275 | −408 | −363 | −403 | −389 | −404 | 5.51×10¹⁶ |
| 900 | 3×10²⁰ | −0.186 | −312 | −267 | −307 | −293 | −307 | 1.63×10¹⁷ |
| 900 | 10²¹ | −0.082 | −205 | −159 | −198 | −183 | −196 | 5.12×10¹⁷ |

With four different tenths of the k-points left out of the fit, the mean S at 300 K and 10¹⁹ electrons per cm³ is −551.6, −551.4, −552.3 and −551.2.

### Limits

The error bar on a Seebeck coefficient from the bands alone is its largest change when a tenth of the k-points is left out of the fit. That covers the sampling alone, and not the functional or the model. Spin–orbit coupling is left out of S81, though heavy elements make up much of a band edge in the run that relaxed the cell, so that side's mass is uncertain. No power factor is given for holes. The holes' conductivity mass is over 3 electron masses, so they would go only about an atomic spacing between collisions, and band transport doesn't describe them. No power factor is given for electrons. The electrons' conductivity mass is over 3 electron masses, so they would go only about an atomic spacing between collisions, and band transport doesn't describe them. The holes are so heavy that they may hop, and the Seebeck coefficient of a band then doesn't apply. The electrons are so heavy that they may hop, and the Seebeck coefficient of a band then doesn't apply. The bands are taken as rigid, and as they are at 0 K. Whether the crystal can be doped so far, or survives these temperatures, isn't decided here.
